# The search for the structures of YbTi6CoSbAuF36

The nominal charges in YbTi6CoSbAuF36 are Yb +3, Ti +4, Co +3, Sb +3, Au +3 and F -1. A search relaxed 34225 starts, in cells of up to 46 atoms, and found 3668 distinct states, numbered from the lowest. These energies come from a learned interatomic potential, not from DFT, and are for static structures at zero pressure. They are in meV per atom above the lowest state. A structure is given by its space group, its conventional cell in Å and degrees, and one atom of each site, with its Wyckoff position and fractional coordinates. Wave vectors and meshes refer to the primitive cell that was calculated, which isn't always the one printed. An atom's neighbours are those within 1.2 times the distance of its nearest, with each distance scaled by the two atoms' covalent radii, and any within the sum of those radii.

## The course of the search

Of the states, 19 lie within 5 meV/atom of the lowest, 104 within 10, 745 within 25, 2475 within 50 and 3197 within 100. After the first search, 3 more lineages each began from starts of their own, and then all were merged. Before the merger the first search ended at +7.3 meV/atom, and the others at +13.1, +8.2 and +2.9. No start reached the lowest state directly: it came from changing or reordering another, so a lower state may well exist. Within 50 meV/atom of it, starts reached 2451 states, 1692 of them only once and 224 twice. By the Chao1 estimate about 6358 more in that range were missed.

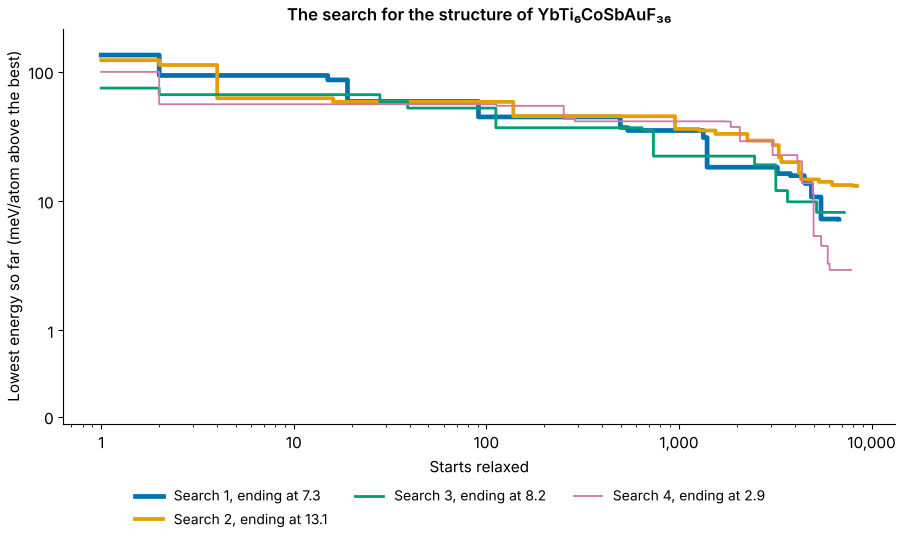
The lowest energy against the number of starts in 4 independent searches, which ended at 7.3, 13.1, 8.2 and 2.9 meV/atom above the lowest state. They were then merged, and 3,960 more starts, not shown, lowered it by 2.9 meV/atom. The energy axis is linear up to 1 meV/atom and logarithmic above.

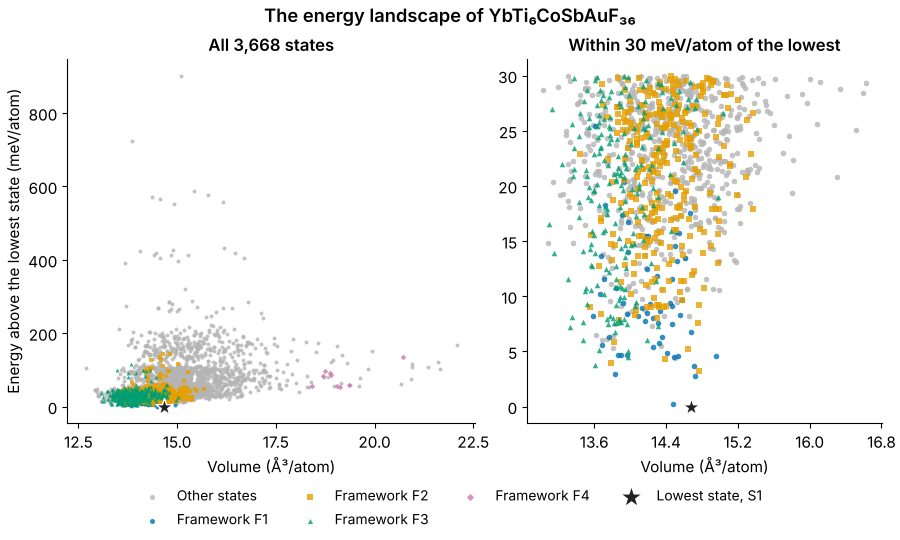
The energy and volume of the 3,668 states that the search relaxed fully, of which 1,160 lie within 30 meV/atom of the lowest. The lowest, S1, has space group P1 and 14.68 Å³/atom. Only the lower starts were followed to the end, so high states are under-counted. A framework's colour marks any state that loosely matches its geometry, in a cell of any size.

## The low-lying structures

S1, with 46 atoms in the cell that was calculated:
P1; a 5.351, b 11.313, c 11.720, α 107.4, β 91.5, γ 93.6
Yb 0.555 0.509 0.339
Ti 0.030 0.515 0.082
Ti 0.543 0.673 0.952
Ti 0.090 0.652 0.592
Ti 0.825 0.825 0.266
Ti 0.965 0.985 0.712
Ti 0.060 0.310 0.459
Co 0.059 0.918 0.998
Sb 0.606 0.165 0.103
Au 0.520 0.136 0.578
F 0.082 0.475 0.580
F 0.025 0.688 0.170
F 0.069 0.869 0.374
F 0.970 0.908 0.163
F 0.757 0.551 0.989
F 0.863 0.379 0.367
F 0.742 0.016 0.008
F 0.461 0.310 0.196
F 0.547 0.214 0.969
F 0.927 0.240 0.134
F 0.285 0.073 0.070
F 0.624 0.112 0.238
F 0.673 0.696 0.320
F 0.281 0.028 0.649
F 0.243 0.259 0.577
F 0.507 0.578 0.806
F 0.292 0.512 0.186
F 0.776 0.603 0.496
F 0.677 0.921 0.741
F 0.091 0.168 0.353
F 0.041 0.368 0.983
F 0.824 0.765 0.939
F 0.397 0.691 0.650
F 0.579 0.748 0.125
F 0.939 0.140 0.796
F 0.947 0.669 0.727
F 0.612 0.932 0.334
F 0.032 0.817 0.597
F 0.363 0.376 0.417
F 0.801 0.480 0.184
F 0.768 0.262 0.524
F 0.241 0.602 0.432
F 0.260 0.577 0.988
F 0.125 0.942 0.836
F 0.808 0.020 0.575
F 0.337 0.796 0.952
Yb has 8 F at 2.12–2.39 Å; Ti has 6 F at 1.72–2.04 Å; Co has 6 F at 2.00–2.07 Å; Sb has 6 F at 1.85–1.92 Å; Au has 4 F at 2.07–2.13 Å.
Volume 14.68 Å³/atom. Energy 0.0 meV/atom.
By those neighbours, no two Yb share an anion; the Ti polyhedra share corners with one another and form isolated groups and chains; no two Co share an anion; no two Sb share an anion; no two Au share an anion. All the bonds between cations and anions together form a three-dimensional network.

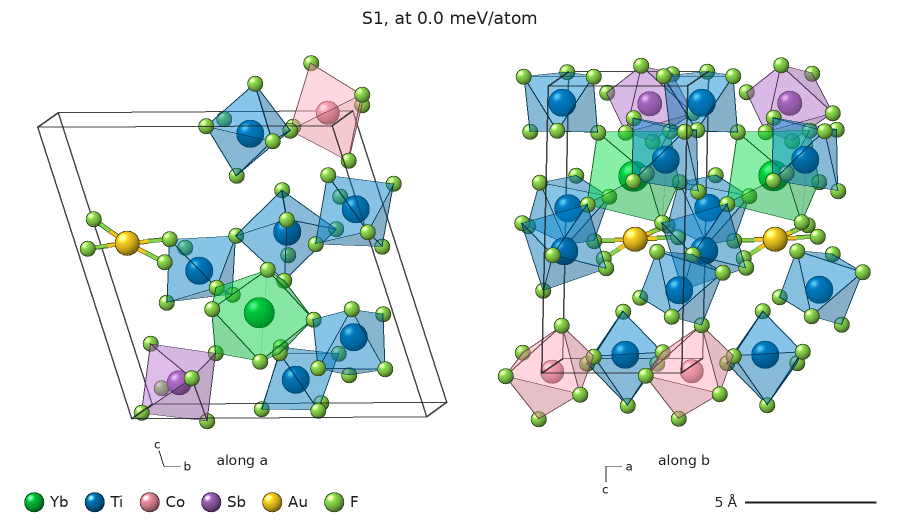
S1, at 0.0 meV/atom, seen along a (left) and along b (right), with its conventional cell outlined. Polyhedra are drawn round Yb, Ti, Co and Sb.

S2, with 46 atoms in the cell that was calculated:
P1; a 5.363, b 11.177, c 11.724, α 106.6, β 96.3, γ 93.6
Yb 0.547 0.511 0.342
Ti 0.987 0.515 0.090
Ti 0.472 0.669 0.956
Ti 0.133 0.655 0.599
Ti 0.815 0.830 0.268
Ti 0.084 0.996 0.715
Ti 0.064 0.305 0.460
Co 0.990 0.912 0.991
Sb 0.552 0.159 0.094
Au 0.570 0.133 0.578
F 0.138 0.475 0.577
F 0.992 0.691 0.172
F 0.084 0.868 0.373
F 0.943 0.911 0.161
F 0.677 0.544 0.006
F 0.780 0.363 0.394
F 0.672 0.006 0.009
F 0.434 0.312 0.177
F 0.542 0.214 0.960
F 0.884 0.225 0.152
F 0.220 0.075 0.032
F 0.519 0.101 0.224
F 0.668 0.700 0.321
F 0.223 0.045 0.588
F 0.368 0.276 0.544
F 0.428 0.564 0.813
F 0.287 0.524 0.187
F 0.811 0.604 0.495
F 0.945 0.924 0.822
F 0.030 0.154 0.362
F 0.991 0.365 0.997
F 0.762 0.750 0.937
F 0.442 0.702 0.669
F 0.538 0.754 0.126
F 0.047 0.151 0.794
F 0.989 0.662 0.727
F 0.629 0.942 0.342
F 0.070 0.820 0.602
F 0.266 0.375 0.371
F 0.816 0.480 0.207
F 0.886 0.257 0.572
F 0.277 0.617 0.445
F 0.178 0.579 0.987
F 0.392 0.985 0.776
F 0.763 0.992 0.615
F 0.277 0.795 0.946
Yb has 8 F at 2.12–2.49 Å; Ti has 6 F at 1.72–2.05 Å; Co has 6 F at 2.02–2.10 Å; Sb has 6 F at 1.85–1.93 Å; Au has 4 F at 2.06–2.14 Å.
Volume 14.48 Å³/atom. Energy +0.2 meV/atom.
By those neighbours, no two Yb share an anion; the Ti polyhedra share corners with one another and form isolated groups and chains; no two Co share an anion; no two Sb share an anion; no two Au share an anion. All the bonds between cations and anions together form a three-dimensional network.

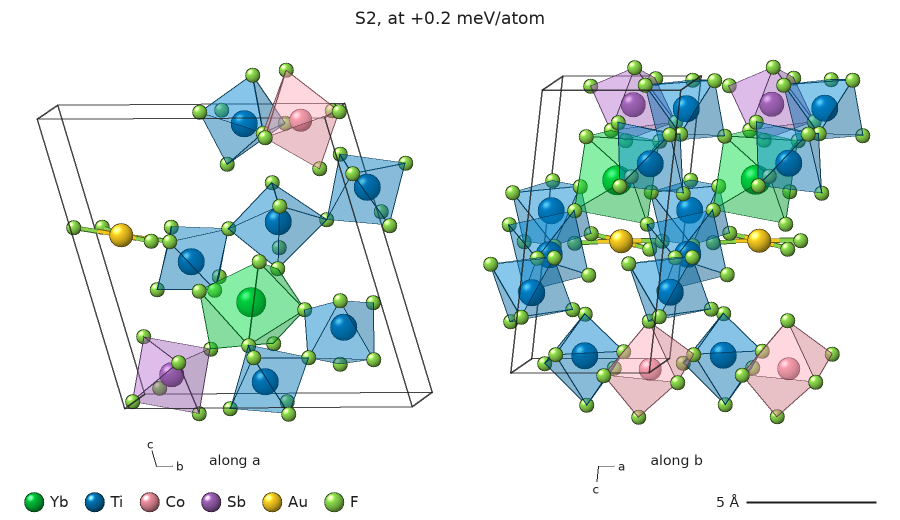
S2, at +0.2 meV/atom, seen along a (left) and along b (right), with its conventional cell outlined. Polyhedra are drawn round Yb, Ti, Co and Sb.

S3, with 46 atoms in the cell that was calculated:
P1; a 5.389, b 11.337, c 11.686, α 71.7, β 88.2, γ 88.0
Yb 0.434 0.513 0.661
Ti 0.935 0.516 0.913
Ti 0.410 0.670 0.051
Ti 0.953 0.656 0.405
Ti 0.184 0.828 0.733
Ti 0.020 0.996 0.280
Ti 0.953 0.310 0.547
Co 0.920 0.912 0.004
Sb 0.397 0.158 0.901
Au 0.479 0.141 0.421
F 0.974 0.477 0.425
F 0.964 0.690 0.824
F 0.962 0.866 0.621
F 0.015 0.906 0.836
F 0.170 0.556 0.016
F 0.162 0.372 0.638
F 0.249 0.003 0.989
F 0.541 0.311 0.813
F 0.458 0.190 0.043
F 0.082 0.231 0.885
F 0.707 0.065 0.923
F 0.377 0.121 0.759
F 0.363 0.701 0.690
F 0.706 0.028 0.356
F 0.770 0.261 0.434
F 0.442 0.559 0.191
F 0.729 0.516 0.789
F 0.127 0.607 0.557
F 0.309 0.940 0.245
F 0.910 0.168 0.656
F 0.885 0.370 0.011
F 0.140 0.758 0.080
F 0.767 0.679 0.280
F 0.388 0.758 0.881
F 0.031 0.151 0.191
F 0.244 0.674 0.332
F 0.398 0.942 0.662
F 0.945 0.825 0.396
F 0.667 0.382 0.593
F 0.203 0.480 0.828
F 0.243 0.266 0.474
F 0.665 0.624 0.517
F 0.667 0.576 0.994
F 0.863 0.945 0.162
F 0.172 0.036 0.411
F 0.634 0.787 0.051
Yb has 8 F at 2.13–2.48 Å; Ti has 6 F at 1.72–2.03 Å; Co has 6 F at 2.02–2.07 Å; Sb has 6 F at 1.85–1.92 Å; Au has 4 F at 2.04–2.15 Å.
Volume 14.72 Å³/atom. Energy +2.8 meV/atom.
By those neighbours, no two Yb share an anion; the Ti polyhedra share corners with one another and form isolated groups and chains; no two Co share an anion; no two Sb share an anion; no two Au share an anion. All the bonds between cations and anions together form a three-dimensional network.

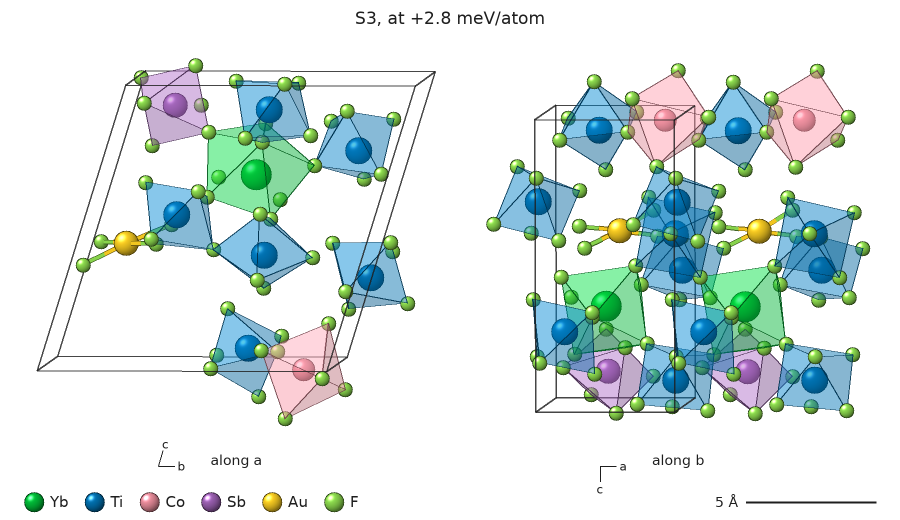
S3, at +2.8 meV/atom, seen along a (left) and along b (right), with its conventional cell outlined. Polyhedra are drawn round Yb, Ti, Co and Sb.

S4, with 46 atoms in the cell that was calculated:
P1; a 5.310, b 10.890, c 12.398, α 64.0, β 80.8, γ 85.6
Yb 0.624 0.814 0.667
Ti 0.052 0.598 0.923
Ti 0.527 0.322 0.064
Ti 0.225 0.882 0.397
Ti 0.858 0.428 0.738
Ti 0.133 0.614 0.293
Ti 0.123 0.119 0.537
Co 0.826 0.969 0.148
Sb 0.396 0.970 0.921
Au 0.629 0.381 0.433
F 0.218 0.051 0.406
F 0.062 0.499 0.829
F 0.112 0.499 0.622
F 0.983 0.266 0.823
F 0.800 0.463 0.023
F 0.826 0.017 0.581
F 0.665 0.961 0.012
F 0.111 0.973 0.851
F 0.372 0.783 0.014
F 0.604 0.932 0.799
F 0.177 0.007 0.043
F 0.470 0.152 0.832
F 0.679 0.606 0.693
F 0.261 0.464 0.425
F 0.444 0.200 0.471
F 0.510 0.311 0.211
F 0.334 0.705 0.822
F 0.972 0.821 0.532
F 0.961 0.774 0.205
F 0.060 0.187 0.640
F 0.942 0.687 0.008
F 0.742 0.172 0.090
F 0.487 0.930 0.268
F 0.599 0.383 0.892
F 0.069 0.515 0.222
F 0.987 0.960 0.291
F 0.665 0.385 0.656
F 0.189 0.717 0.394
F 0.296 0.959 0.630
F 0.871 0.726 0.802
F 0.967 0.264 0.420
F 0.466 0.822 0.504
F 0.299 0.487 0.018
F 0.452 0.658 0.230
F 0.812 0.556 0.402
F 0.256 0.229 0.086
Yb has 8 F at 2.13–2.47 Å; Ti has 6 F at 1.72–2.09 Å; Co has 6 F at 2.03–2.08 Å; Sb has 6 F at 1.84–1.93 Å; Au has 4 F at 2.07–2.15 Å.
Volume 13.83 Å³/atom. Energy +2.9 meV/atom.
By those neighbours, no two Yb share an anion; the Ti polyhedra share corners with one another and form isolated groups and chains; no two Co share an anion; no two Sb share an anion; no two Au share an anion. All the bonds between cations and anions together form a three-dimensional network.

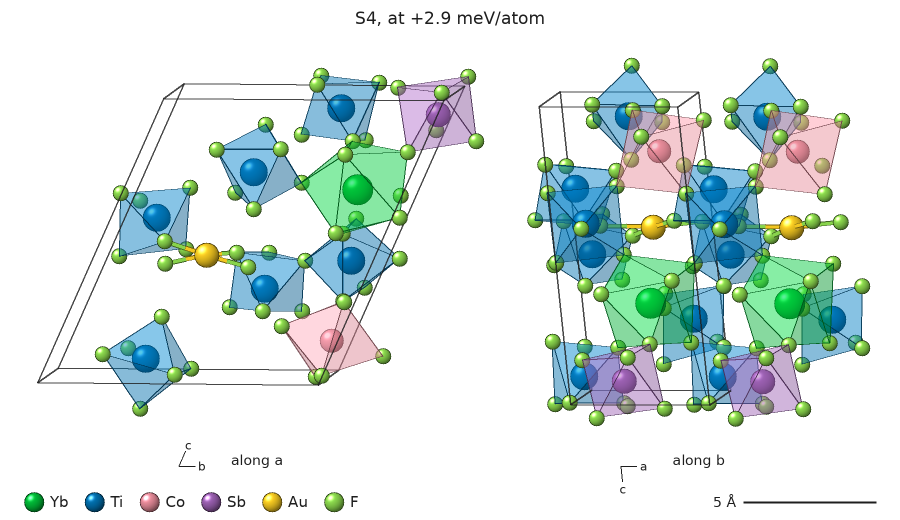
S4, at +2.9 meV/atom, seen along a (left) and along b (right), with its conventional cell outlined. Polyhedra are drawn round Yb, Ti, Co and Sb.

S5, with 46 atoms in the cell that was calculated:
P1; a 5.376, b 11.222, c 11.593, α 93.5, β 94.6, γ 102.3
Yb 0.222 0.661 0.187
Ti 0.844 0.907 0.313
Ti 0.982 0.070 0.758
Ti 0.607 0.386 0.181
Ti 0.497 0.698 0.522
Ti 0.462 0.361 0.481
Ti 0.642 0.578 0.933
Co 0.441 0.024 0.528
Sb 0.468 0.960 0.956
Au 0.044 0.443 0.718
F 0.576 0.433 0.025
F 0.752 0.776 0.422
F 0.545 0.533 0.468
F 0.748 0.694 0.626
F 0.662 0.998 0.400
F 0.486 0.652 0.046
F 0.696 0.074 0.869
F 0.238 0.852 0.034
F 0.532 0.076 0.079
F 0.745 0.895 0.001
F 0.210 0.048 0.900
F 0.369 0.862 0.819
F 0.283 0.678 0.377
F 0.793 0.382 0.572
F 0.758 0.474 0.826
F 0.240 0.063 0.666
F 0.999 0.794 0.234
F 0.396 0.507 0.215
F 0.165 0.345 0.405
F 0.702 0.700 0.849
F 0.937 0.020 0.221
F 0.074 0.230 0.806
F 0.837 0.305 0.149
F 0.445 0.852 0.564
F 0.865 0.912 0.755
F 0.333 0.270 0.160
F 0.239 0.624 0.597
F 0.639 0.357 0.346
F 0.959 0.618 0.020
F 0.536 0.825 0.228
F 0.307 0.513 0.860
F 0.882 0.533 0.222
F 0.130 0.960 0.420
F 0.432 0.196 0.489
F 0.338 0.386 0.624
F 0.760 0.094 0.637
Yb has 7 F at 2.16–2.26 Å; Ti has 6 F at 1.71–2.08 Å; Co has 6 F at 1.99–2.08 Å; Sb has 6 F at 1.84–1.96 Å; Au has 4 F at 2.06–2.17 Å.
Volume 14.76 Å³/atom. Energy +3.3 meV/atom.
By those neighbours, no two Yb share an anion; the Ti polyhedra share corners with one another and form isolated groups; no two Co share an anion; no two Sb share an anion; no two Au share an anion. All the bonds between cations and anions together form a three-dimensional network.

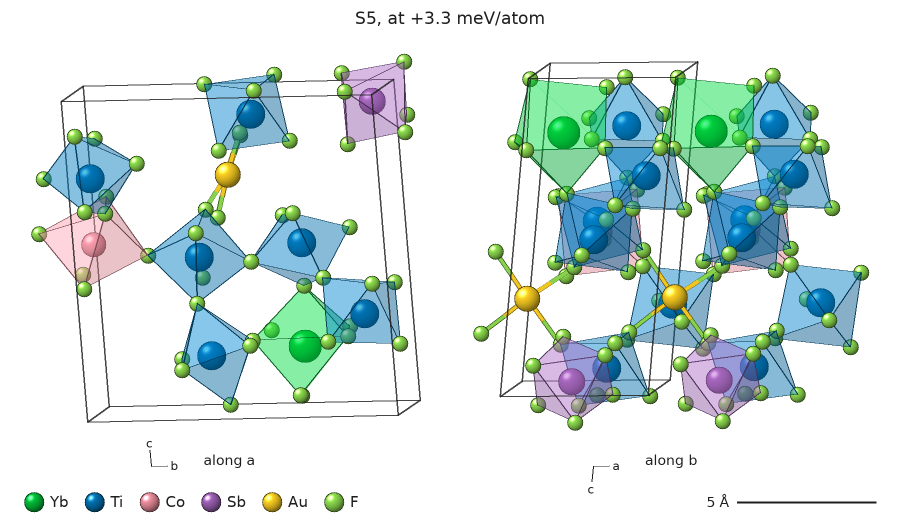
S5, at +3.3 meV/atom, seen along a (left) and along b (right), with its conventional cell outlined. Polyhedra are drawn round Yb, Ti, Co and Sb.

S6, with 46 atoms in the cell that was calculated:
P1; a 5.381, b 11.334, c 11.640, α 72.6, β 87.6, γ 89.3
Yb 0.426 0.489 0.343
Ti 0.959 0.483 0.093
Ti 0.496 0.332 0.953
Ti 0.890 0.347 0.597
Ti 0.217 0.175 0.266
Ti 0.882 0.004 0.712
Ti 0.908 0.692 0.460
Co 0.019 0.087 0.991
Sb 0.529 0.838 0.104
Au 0.399 0.864 0.577
F 0.871 0.524 0.577
F 0.983 0.309 0.173
F 0.978 0.132 0.375
F 0.092 0.096 0.158
F 0.244 0.440 0.005
F 0.186 0.627 0.402
F 0.230 0.925 0.046
F 0.838 0.769 0.149
F 0.549 0.798 0.961
F 0.374 0.684 0.181
F 0.694 0.993 0.032
F 0.471 0.880 0.244
F 0.356 0.301 0.317
F 0.723 0.965 0.582
F 0.617 0.726 0.542
F 0.480 0.438 0.812
F 0.665 0.494 0.180
F 0.190 0.388 0.493
F 0.033 0.061 0.828
F 0.930 0.838 0.358
F 0.996 0.634 0.003
F 0.278 0.221 0.932
F 0.591 0.320 0.663
F 0.463 0.248 0.124
F 0.928 0.848 0.787
F 0.054 0.329 0.727
F 0.431 0.063 0.337
F 0.918 0.179 0.603
F 0.692 0.627 0.371
F 0.118 0.501 0.223
F 0.098 0.740 0.570
F 0.727 0.387 0.440
F 0.744 0.442 0.986
F 0.586 0.032 0.767
F 0.193 0.999 0.617
F 0.764 0.236 0.940
Yb has 8 F at 2.14–2.47 Å; Ti has 6 F at 1.72–2.05 Å; Co has 6 F at 2.01–2.12 Å; Sb has 6 F at 1.85–1.92 Å; Au has 4 F at 2.03–2.18 Å.
Volume 14.71 Å³/atom. Energy +3.7 meV/atom.
By those neighbours, no two Yb share an anion; the Ti polyhedra share corners with one another and form isolated groups and chains; no two Co share an anion; no two Sb share an anion; no two Au share an anion. All the bonds between cations and anions together form a three-dimensional network.

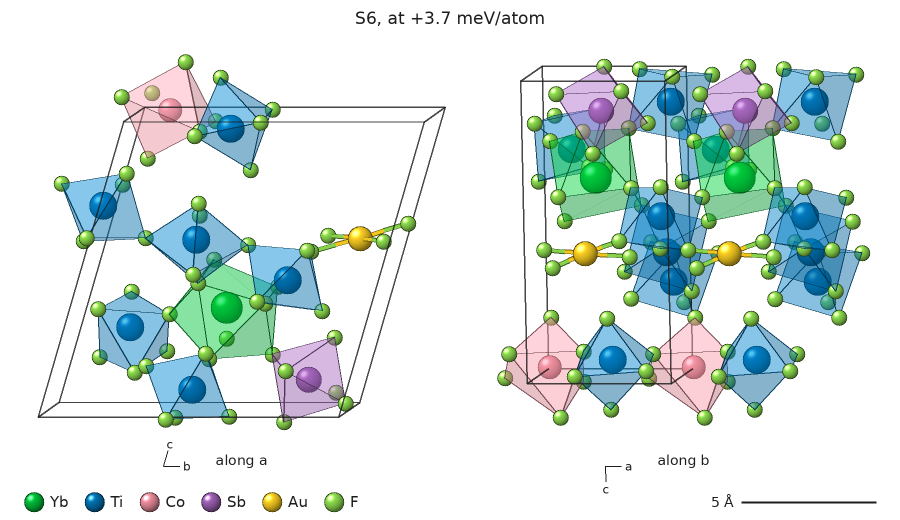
S6, at +3.7 meV/atom, seen along a (left) and along b (right), with its conventional cell outlined. Polyhedra are drawn round Yb, Ti, Co and Sb.

S7, with 46 atoms in the cell that was calculated:
P1; a 5.197, b 10.562, c 12.665, α 112.4, β 98.7, γ 95.5
Yb 0.940 0.386 0.489
Ti 0.068 0.612 0.084
Ti 0.466 0.329 0.952
Ti 0.437 0.907 0.623
Ti 0.333 0.413 0.254
Ti 0.656 0.610 0.686
Ti 0.276 0.120 0.458
Co 0.026 0.981 0.855
Sb 0.592 0.964 0.073
Au 0.760 0.790 0.360
F 0.418 0.066 0.586
F 0.087 0.494 0.181
F 0.134 0.458 0.372
F 0.154 0.248 0.179
F 0.201 0.458 0.982
F 0.397 0.981 0.361
F 0.367 0.945 0.929
F 0.822 0.977 0.205
F 0.576 0.774 0.005
F 0.294 0.952 0.135
F 0.870 0.981 0.991
F 0.618 0.155 0.127
F 0.546 0.599 0.329
F 0.349 0.490 0.579
F 0.131 0.253 0.572
F 0.417 0.308 0.807
F 0.904 0.721 0.200
F 0.702 0.864 0.537
F 0.910 0.764 0.774
F 0.114 0.206 0.370
F 0.038 0.688 0.985
F 0.203 0.185 0.930
F 0.193 0.962 0.714
F 0.504 0.392 0.128
F 0.854 0.469 0.673
F 0.708 0.001 0.755
F 0.599 0.365 0.343
F 0.456 0.750 0.662
F 0.962 0.997 0.428
F 0.384 0.699 0.167
F 0.596 0.239 0.489
F 0.204 0.798 0.494
F 0.718 0.498 0.007
F 0.525 0.594 0.799
F 0.802 0.587 0.547
F 0.720 0.234 0.954
Yb has 8 F at 2.19–2.29 Å; Ti has 6 F at 1.72–2.06 Å; Co has 6 F at 2.01–2.11 Å; Sb has 6 F at 1.84–1.94 Å; Au has 4 F at 2.07–2.15 Å.
Volume 13.61 Å³/atom. Energy +3.8 meV/atom.
By those neighbours, no two Yb share an anion; the Ti polyhedra share corners with one another and form isolated groups and chains; no two Co share an anion; no two Sb share an anion; no two Au share an anion. All the bonds between cations and anions together form a three-dimensional network.

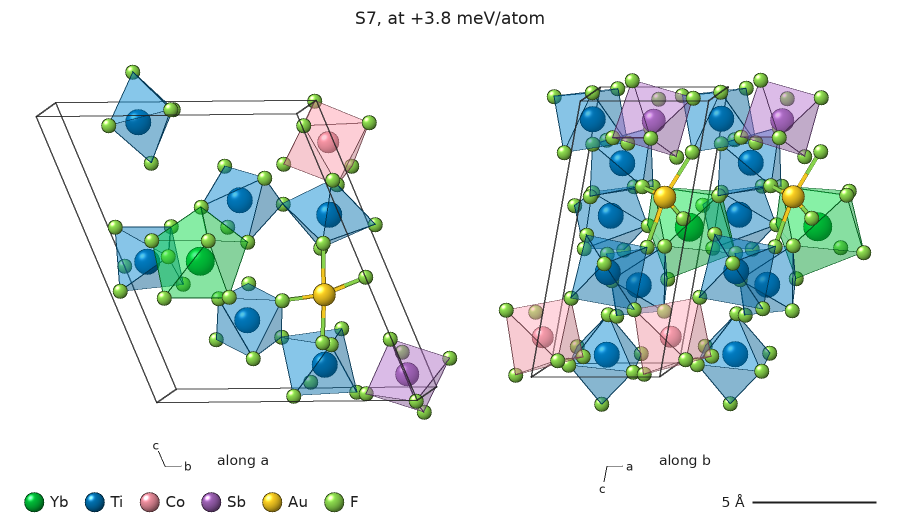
S7, at +3.8 meV/atom, seen along a (left) and along b (right), with its conventional cell outlined. Polyhedra are drawn round Yb, Ti, Co and Sb.

S8, with 46 atoms in the cell that was calculated:
P1; a 5.328, b 11.420, c 11.891, α 113.9, β 101.4, γ 96.0
Yb 0.708 0.818 0.326
Ti 0.178 0.411 0.690
Ti 0.059 0.596 0.074
Ti 0.441 0.327 0.952
Ti 0.359 0.899 0.605
Ti 0.401 0.467 0.302
Ti 0.306 0.105 0.431
Co 0.991 0.004 0.849
Sb 0.567 0.963 0.054
Au 0.696 0.637 0.700
F 0.400 0.054 0.574
F 0.133 0.529 0.198
F 0.329 0.567 0.445
F 0.154 0.329 0.245
F 0.198 0.453 0.977
F 0.419 0.948 0.342
F 0.365 0.015 0.937
F 0.751 0.906 0.169
F 0.552 0.803 0.918
F 0.253 0.900 0.076
F 0.864 0.025 0.010
F 0.613 0.128 0.183
F 0.621 0.620 0.307
F 0.469 0.460 0.624
F 0.170 0.248 0.548
F 0.387 0.321 0.789
F 0.937 0.722 0.193
F 0.589 0.843 0.501
F 0.933 0.809 0.779
F 0.174 0.124 0.297
F 0.965 0.639 0.949
F 0.153 0.199 0.905
F 0.128 0.975 0.694
F 0.480 0.375 0.124
F 0.911 0.355 0.734
F 0.646 0.997 0.746
F 0.670 0.419 0.367
F 0.364 0.771 0.654
F 0.969 0.003 0.413
F 0.388 0.702 0.145
F 0.613 0.206 0.484
F 0.081 0.811 0.459
F 0.716 0.482 0.011
F 0.347 0.552 0.830
F 0.992 0.504 0.625
F 0.671 0.229 0.936
Yb has 8 F at 2.13–2.49 Å; Ti has 6 F at 1.72–2.10 Å; Co has 6 F at 1.97–2.08 Å; Sb has 6 F at 1.84–1.93 Å; Au has 2 F at 1.96–1.99 Å.
Volume 13.79 Å³/atom. Energy +4.0 meV/atom.
By those neighbours, no two Yb share an anion; the Ti polyhedra share corners with one another and form chains; no two Co share an anion; no two Sb share an anion; no two Au share an anion. All the bonds between cations and anions together form a three-dimensional network.

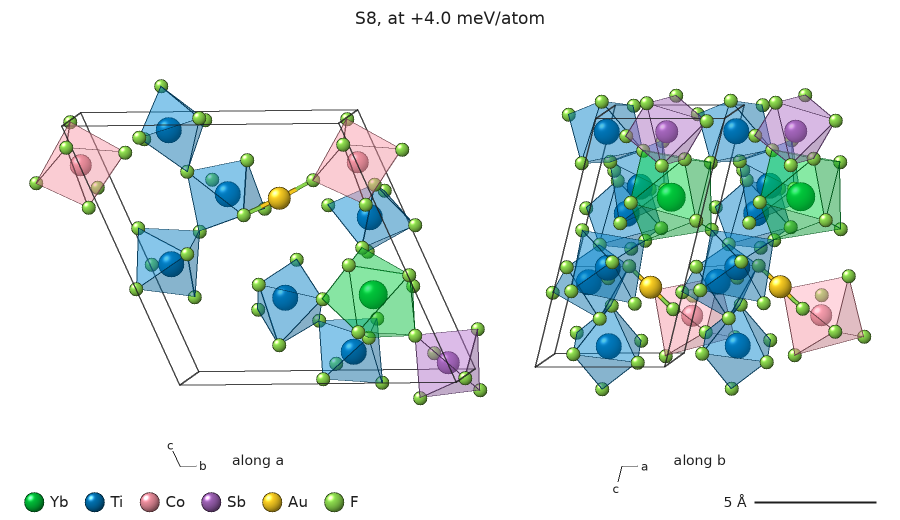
S8, at +4.0 meV/atom, seen along a (left) and along b (right), with its conventional cell outlined. Polyhedra are drawn round Yb, Ti, Co and Sb.

S9, with 46 atoms in the cell that was calculated:
P1; a 5.355, b 11.325, c 12.309, α 115.7, β 97.7, γ 92.5
Yb 0.649 0.528 0.344
Ti 0.551 0.293 0.712
Ti 0.050 0.484 0.091
Ti 0.523 0.624 0.958
Ti 0.245 0.706 0.605
Ti 0.889 0.835 0.288
Ti 0.161 0.334 0.447
Co 0.826 0.835 0.836
Sb 0.406 0.068 0.032
Au 0.010 0.086 0.727
F 0.208 0.523 0.576
F 0.069 0.668 0.197
F 0.107 0.878 0.422
F 0.050 0.903 0.210
F 0.804 0.524 0.989
F 0.948 0.403 0.357
F 0.502 0.020 0.155
F 0.301 0.090 0.888
F 0.089 0.958 0.985
F 0.534 0.911 0.922
F 0.264 0.215 0.128
F 0.715 0.163 0.056
F 0.693 0.696 0.309
F 0.203 0.203 0.675
F 0.412 0.314 0.566
F 0.425 0.470 0.806
F 0.300 0.477 0.208
F 0.921 0.662 0.504
F 0.808 0.965 0.768
F 0.163 0.177 0.332
F 0.043 0.322 0.979
F 0.747 0.695 0.898
F 0.560 0.715 0.691
F 0.636 0.743 0.117
F 0.843 0.386 0.743
F 0.087 0.741 0.740
F 0.674 0.947 0.346
F 0.271 0.874 0.638
F 0.452 0.399 0.398
F 0.799 0.452 0.168
F 0.911 0.301 0.510
F 0.390 0.652 0.462
F 0.322 0.531 0.023
F 0.575 0.275 0.847
F 0.672 0.134 0.629
F 0.267 0.702 0.935
Yb has 7 F at 2.13–2.24 Å; Ti has 6 F at 1.72–2.13 Å; Co has 6 F at 1.98–2.08 Å; Sb has 6 F at 1.84–1.92 Å; Au has 4 F at 1.98–2.34 Å.
Volume 14.39 Å³/atom. Energy +4.3 meV/atom.
By those neighbours, no two Yb share an anion; the Ti polyhedra share corners with one another and form chains; no two Co share an anion; no two Sb share an anion; no two Au share an anion. All the bonds between cations and anions together form a three-dimensional network.

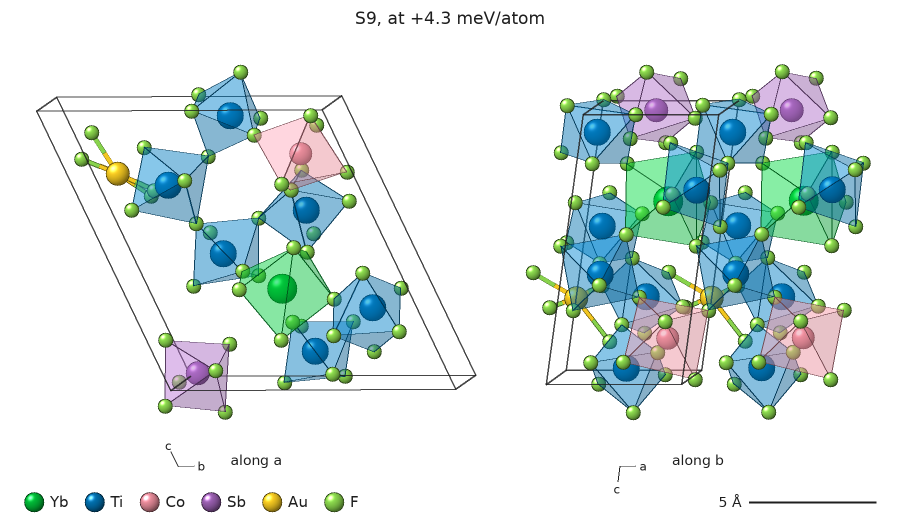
S9, at +4.3 meV/atom, seen along a (left) and along b (right), with its conventional cell outlined. Polyhedra are drawn round Yb, Ti, Co and Sb.

S10, with 46 atoms in the cell that was calculated:
P1; a 5.347, b 10.923, c 12.405, α 111.4, β 97.3, γ 91.8
Yb 0.575 0.521 0.334
Ti 0.998 0.512 0.088
Ti 0.473 0.664 0.961
Ti 0.150 0.674 0.586
Ti 0.810 0.846 0.271
Ti 0.166 0.043 0.698
Ti 0.109 0.313 0.443
Co 0.606 0.122 0.516
Sb 0.532 0.156 0.085
Au 0.846 0.870 0.854
F 0.138 0.494 0.574
F 0.989 0.700 0.177
F 0.077 0.892 0.379
F 0.899 0.933 0.188
F 0.700 0.534 0.998
F 0.883 0.393 0.366
F 0.662 0.995 0.989
F 0.426 0.317 0.190
F 0.547 0.233 0.975
F 0.865 0.219 0.148
F 0.207 0.082 0.013
F 0.504 0.085 0.199
F 0.670 0.714 0.325
F 0.407 0.043 0.601
F 0.344 0.253 0.535
F 0.417 0.551 0.816
F 0.284 0.534 0.196
F 0.814 0.627 0.498
F 0.894 0.000 0.768
F 0.099 0.166 0.326
F 0.029 0.351 0.002
F 0.774 0.740 0.940
F 0.455 0.711 0.667
F 0.536 0.755 0.130
F 0.203 0.211 0.778
F 0.999 0.718 0.723
F 0.615 0.971 0.363
F 0.107 0.843 0.589
F 0.390 0.392 0.407
F 0.803 0.482 0.189
F 0.845 0.262 0.505
F 0.279 0.628 0.443
F 0.194 0.572 0.994
F 0.373 0.982 0.786
F 0.908 0.060 0.585
F 0.293 0.788 0.943
Yb has 8 F at 2.16–2.32 Å; Ti has 6 F at 1.72–2.10 Å; Co has 5 F at 1.97–2.01 Å; Sb has 6 F at 1.85–1.93 Å; Au has 4 F at 2.08–2.13 Å.
Volume 14.49 Å³/atom. Energy +4.4 meV/atom.
By those neighbours, no two Yb share an anion; the Ti polyhedra share corners with one another and form isolated groups and chains; no two Co share an anion; no two Sb share an anion; no two Au share an anion. All the bonds between cations and anions together form a three-dimensional network.

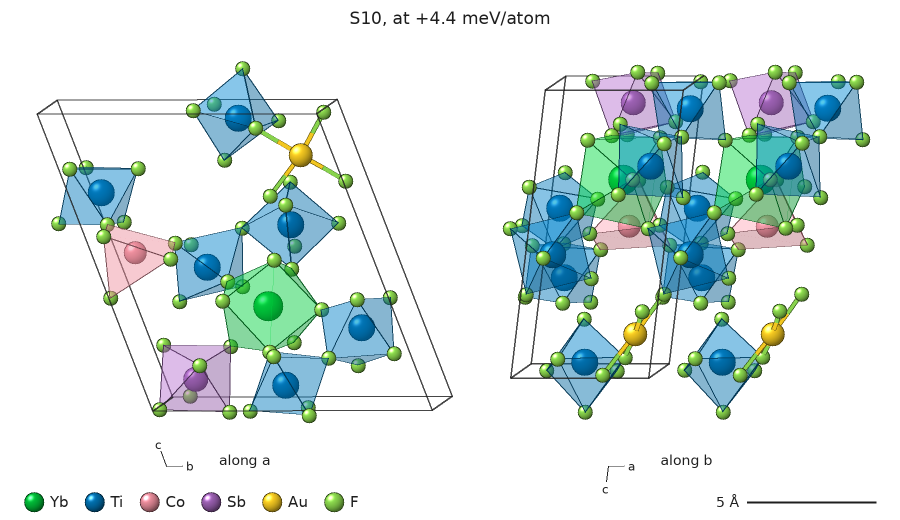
S10, at +4.4 meV/atom, seen along a (left) and along b (right), with its conventional cell outlined. Polyhedra are drawn round Yb, Ti, Co and Sb.

S11, with 46 atoms in the cell that was calculated:
P1; a 5.331, b 11.344, c 11.549, α 107.4, β 90.5, γ 90.1
Yb 0.555 0.493 0.666
Ti 0.045 0.487 0.924
Ti 0.533 0.332 0.055
Ti 0.063 0.347 0.410
Ti 0.792 0.180 0.737
Ti 0.963 0.009 0.291
Ti 0.054 0.689 0.543
Co 0.012 0.093 0.012
Sb 0.485 0.852 0.899
Au 0.517 0.859 0.424
F 0.074 0.523 0.425
F 0.036 0.314 0.831
F 0.030 0.136 0.632
F 0.920 0.099 0.846
F 0.835 0.426 0.031
F 0.860 0.620 0.638
F 0.793 0.932 0.969
F 0.619 0.693 0.839
F 0.427 0.832 0.050
F 0.170 0.789 0.843
F 0.342 0.014 0.948
F 0.575 0.878 0.754
F 0.643 0.301 0.678
F 0.275 0.977 0.365
F 0.241 0.730 0.419
F 0.520 0.434 0.199
F 0.256 0.515 0.808
F 0.762 0.396 0.508
F 0.670 0.060 0.255
F 0.082 0.841 0.634
F 0.022 0.637 0.017
F 0.713 0.203 0.072
F 0.361 0.316 0.347
F 0.568 0.260 0.881
F 0.932 0.854 0.208
F 0.902 0.324 0.273
F 0.567 0.068 0.667
F 0.015 0.182 0.409
F 0.348 0.636 0.608
F 0.770 0.496 0.831
F 0.762 0.722 0.466
F 0.233 0.395 0.570
F 0.338 0.455 0.004
F 0.112 0.063 0.170
F 0.810 0.976 0.431
F 0.235 0.252 0.054
Yb has 8 F at 2.15–2.56 Å; Ti has 6 F at 1.72–2.04 Å; Co has 6 F at 2.00–2.09 Å; Sb has 6 F at 1.85–1.92 Å; Au has 4 F at 2.04–2.19 Å.
Volume 14.49 Å³/atom. Energy +4.5 meV/atom.
By those neighbours, no two Yb share an anion; the Ti polyhedra share corners with one another and form isolated groups and chains; no two Co share an anion; no two Sb share an anion; no two Au share an anion. All the bonds between cations and anions together form a three-dimensional network.

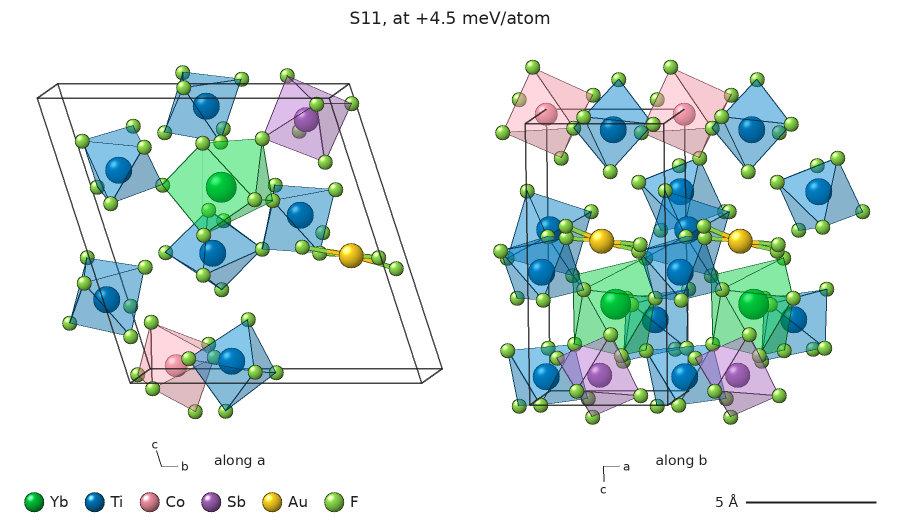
S11, at +4.5 meV/atom, seen along a (left) and along b (right), with its conventional cell outlined. Polyhedra are drawn round Yb, Ti, Co and Sb.

S12, with 46 atoms in the cell that was calculated:
P1; a 5.287, b 10.996, c 12.487, α 114.7, β 97.7, γ 96.2
Yb 0.598 0.542 0.342
Ti 0.001 0.478 0.080
Ti 0.487 0.624 0.945
Ti 0.222 0.727 0.608
Ti 0.892 0.840 0.265
Ti 0.116 0.097 0.711
Ti 0.098 0.345 0.454
Co 0.846 0.874 0.852
Sb 0.479 0.092 0.072
Au 0.598 0.179 0.560
F 0.197 0.543 0.585
F 0.050 0.671 0.179
F 0.154 0.881 0.384
F 0.041 0.913 0.184
F 0.748 0.512 0.980
F 0.812 0.404 0.395
F 0.571 0.983 0.920
F 0.384 0.194 0.216
F 0.387 0.213 0.012
F 0.821 0.183 0.130
F 0.133 0.987 0.997
F 0.545 0.955 0.115
F 0.696 0.715 0.316
F 0.228 0.111 0.577
F 0.416 0.325 0.527
F 0.426 0.492 0.799
F 0.282 0.479 0.190
F 0.894 0.667 0.505
F 0.964 0.017 0.795
F 0.019 0.180 0.347
F 0.925 0.305 0.989
F 0.723 0.735 0.912
F 0.547 0.775 0.702
F 0.612 0.729 0.115
F 0.038 0.259 0.774
F 0.068 0.762 0.739
F 0.710 0.964 0.340
F 0.200 0.898 0.622
F 0.294 0.418 0.374
F 0.791 0.464 0.188
F 0.933 0.311 0.563
F 0.375 0.679 0.472
F 0.253 0.511 0.996
F 0.442 0.138 0.782
F 0.779 0.038 0.597
F 0.230 0.707 0.932
Yb has 7 F at 2.08–2.27 Å; Ti has 6 F at 1.71–2.12 Å; Co has 6 F at 2.02–2.08 Å; Sb has 6 F at 1.84–1.94 Å; Au has 4 F at 2.08–2.15 Å.
Volume 13.97 Å³/atom. Energy +4.5 meV/atom.
By those neighbours, no two Yb share an anion; the Ti polyhedra share corners with one another and form isolated groups and chains; no two Co share an anion; no two Sb share an anion; no two Au share an anion. All the bonds between cations and anions together form a three-dimensional network.

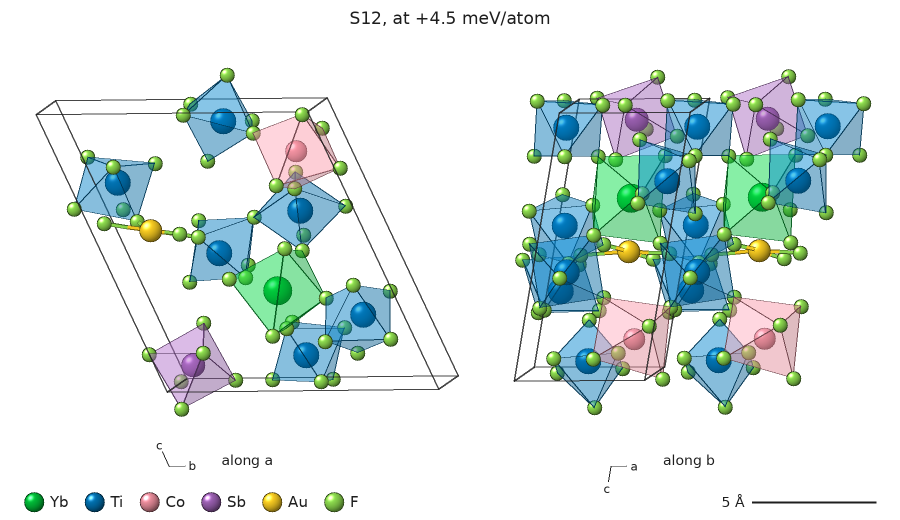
S12, at +4.5 meV/atom, seen along a (left) and along b (right), with its conventional cell outlined. Polyhedra are drawn round Yb, Ti, Co and Sb.

S13, with 46 atoms in the cell that was calculated:
P1; a 5.332, b 11.290, c 11.797, α 104.4, β 90.6, γ 90.4
Yb 0.579 0.467 0.644
Ti 0.079 0.478 0.898
Ti 0.572 0.322 0.035
Ti 0.086 0.350 0.398
Ti 0.830 0.166 0.734
Ti 0.994 0.014 0.290
Ti 0.078 0.686 0.547
Co 0.056 0.086 0.010
Sb 0.524 0.849 0.928
Au 0.546 0.865 0.428
F 0.081 0.528 0.426
F 0.063 0.307 0.813
F 0.063 0.126 0.630
F 0.967 0.091 0.845
F 0.868 0.416 0.003
F 0.873 0.607 0.633
F 0.381 0.009 0.943
F 0.665 0.698 0.918
F 0.423 0.860 0.080
F 0.826 0.937 0.994
F 0.220 0.782 0.863
F 0.643 0.854 0.782
F 0.669 0.285 0.670
F 0.305 0.980 0.364
F 0.264 0.738 0.431
F 0.555 0.427 0.169
F 0.294 0.507 0.784
F 0.783 0.382 0.493
F 0.704 0.069 0.256
F 0.115 0.827 0.644
F 0.085 0.620 0.994
F 0.763 0.201 0.065
F 0.387 0.339 0.341
F 0.606 0.243 0.870
F 0.953 0.860 0.217
F 0.924 0.333 0.267
F 0.610 0.052 0.673
F 0.059 0.183 0.397
F 0.369 0.621 0.602
F 0.808 0.495 0.805
F 0.787 0.731 0.477
F 0.251 0.380 0.554
F 0.375 0.436 0.970
F 0.148 0.069 0.171
F 0.842 0.981 0.430
F 0.277 0.242 0.042
Yb has 7 F at 2.12–2.25 Å; Ti has 6 F at 1.72–2.04 Å; Co has 6 F at 2.01–2.06 Å; Sb has 6 F at 1.85–1.93 Å; Au has 4 F at 2.04–2.18 Å.
Volume 14.95 Å³/atom. Energy +4.6 meV/atom.
By those neighbours, no two Yb share an anion; the Ti polyhedra share corners with one another and form isolated groups and chains; no two Co share an anion; no two Sb share an anion; no two Au share an anion. All the bonds between cations and anions together form a three-dimensional network.

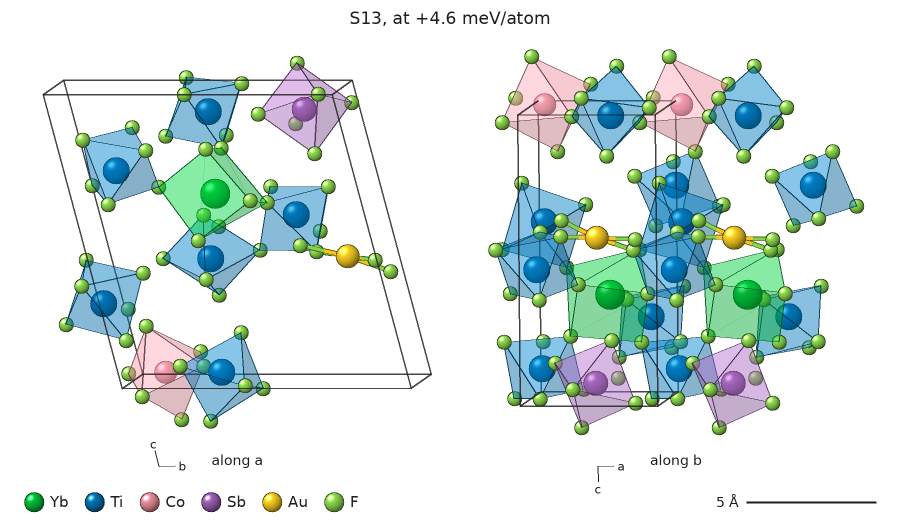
S13, at +4.6 meV/atom, seen along a (left) and along b (right), with its conventional cell outlined. Polyhedra are drawn round Yb, Ti, Co and Sb.

S14, with 46 atoms in the cell that was calculated:
P1; a 5.366, b 11.238, c 11.640, α 106.0, β 94.5, γ 94.9
Yb 0.554 0.504 0.341
Ti 0.000 0.506 0.081
Ti 0.501 0.666 0.947
Ti 0.133 0.656 0.593
Ti 0.837 0.818 0.259
Ti 0.988 0.982 0.676
Ti 0.052 0.311 0.478
Co 0.020 0.913 0.984
Sb 0.582 0.159 0.100
Au 0.558 0.187 0.664
F 0.114 0.483 0.588
F 0.016 0.679 0.161
F 0.104 0.850 0.361
F 0.967 0.903 0.152
F 0.717 0.542 0.988
F 0.828 0.376 0.387
F 0.708 0.016 0.999
F 0.449 0.298 0.199
F 0.548 0.228 0.973
F 0.910 0.231 0.151
F 0.251 0.074 0.043
F 0.571 0.084 0.222
F 0.677 0.686 0.310
F 0.324 0.076 0.735
F 0.276 0.273 0.593
F 0.455 0.563 0.804
F 0.275 0.502 0.186
F 0.812 0.611 0.493
F 0.679 0.911 0.634
F 0.025 0.165 0.377
F 0.001 0.359 0.982
F 0.781 0.756 0.925
F 0.444 0.694 0.657
F 0.568 0.744 0.117
F 0.031 0.938 0.822
F 0.985 0.680 0.724
F 0.651 0.924 0.335
F 0.014 0.039 0.550
F 0.329 0.371 0.413
F 0.790 0.470 0.187
F 0.793 0.285 0.572
F 0.270 0.606 0.436
F 0.223 0.568 0.984
F 0.117 0.828 0.594
F 0.857 0.133 0.756
F 0.298 0.787 0.941
Yb has 8 F at 2.15–2.44 Å; Ti has 6 F at 1.72–2.04 Å; Co has 6 F at 1.99–2.14 Å; Sb has 6 F at 1.84–1.92 Å; Au has 4 F at 2.07–2.14 Å.
Volume 14.53 Å³/atom. Energy +4.6 meV/atom.
By those neighbours, no two Yb share an anion; the Ti polyhedra share corners with one another and form isolated groups and chains; no two Co share an anion; no two Sb share an anion; no two Au share an anion. All the bonds between cations and anions together form a three-dimensional network.

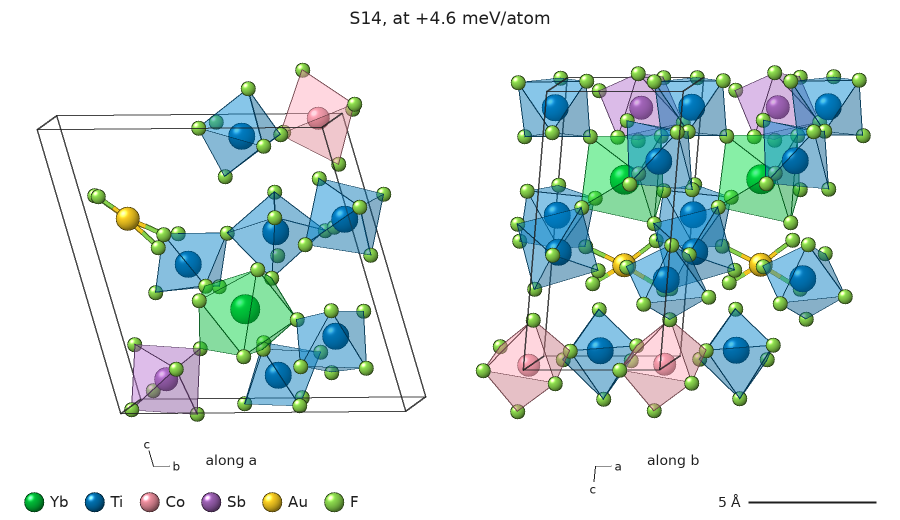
S14, at +4.6 meV/atom, seen along a (left) and along b (right), with its conventional cell outlined. Polyhedra are drawn round Yb, Ti, Co and Sb.

S15, with 46 atoms in the cell that was calculated:
P1; a 5.302, b 10.877, c 12.499, α 114.4, β 98.3, γ 96.4
Yb 0.590 0.521 0.333
Ti 0.989 0.476 0.075
Ti 0.480 0.629 0.944
Ti 0.230 0.718 0.603
Ti 0.875 0.835 0.267
Ti 0.126 0.089 0.706
Ti 0.096 0.339 0.455
Co 0.866 0.870 0.855
Sb 0.498 0.108 0.074
Au 0.599 0.171 0.558
F 0.201 0.536 0.588
F 0.031 0.669 0.174
F 0.142 0.870 0.382
F 0.017 0.915 0.188
F 0.713 0.507 0.980
F 0.792 0.390 0.403
F 0.847 0.190 0.131
F 0.150 0.003 0.001
F 0.595 0.976 0.934
F 0.423 0.211 0.990
F 0.528 0.997 0.151
F 0.417 0.249 0.207
F 0.679 0.701 0.308
F 0.226 0.104 0.570
F 0.422 0.321 0.524
F 0.411 0.499 0.797
F 0.281 0.479 0.181
F 0.926 0.648 0.483
F 0.980 0.011 0.795
F 0.031 0.173 0.346
F 0.932 0.303 0.981
F 0.746 0.732 0.917
F 0.539 0.776 0.713
F 0.592 0.734 0.114
F 0.063 0.254 0.772
F 0.047 0.751 0.726
F 0.701 0.960 0.348
F 0.197 0.889 0.614
F 0.259 0.420 0.372
F 0.792 0.454 0.183
F 0.941 0.299 0.564
F 0.420 0.675 0.482
F 0.219 0.522 0.987
F 0.458 0.124 0.769
F 0.785 0.031 0.597
F 0.254 0.729 0.929
Yb has 7 F at 2.11–2.31 Å; Ti has 6 F at 1.71–2.10 Å; Co has 6 F at 2.04–2.10 Å; Sb has 6 F at 1.84–1.93 Å; Au has 4 F at 2.08–2.13 Å.
Volume 13.87 Å³/atom. Energy +4.7 meV/atom.
By those neighbours, no two Yb share an anion; the Ti polyhedra share corners with one another and form isolated groups and chains; no two Co share an anion; no two Sb share an anion; no two Au share an anion. All the bonds between cations and anions together form a three-dimensional network.

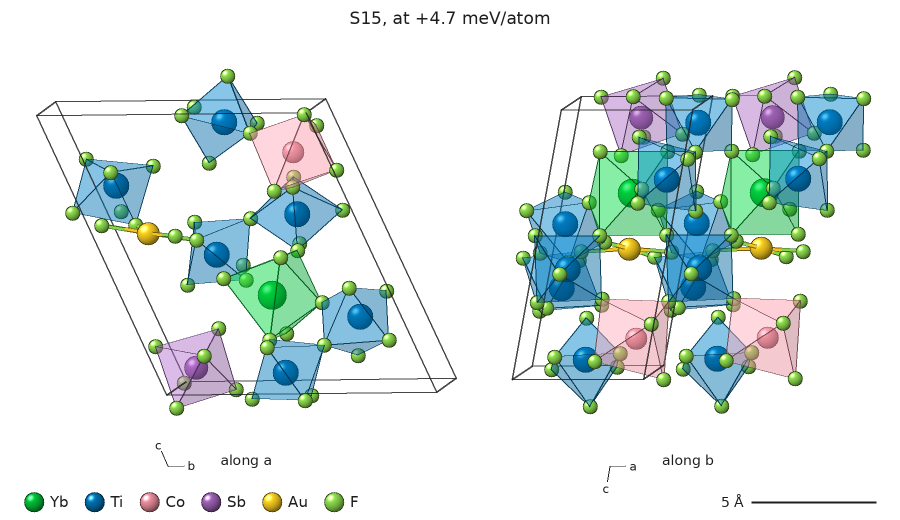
S15, at +4.7 meV/atom, seen along a (left) and along b (right), with its conventional cell outlined. Polyhedra are drawn round Yb, Ti, Co and Sb.

S16, with 46 atoms in the cell that was calculated:
P1; a 5.300, b 10.888, c 12.513, α 114.4, β 98.2, γ 96.4
Yb 0.594 0.525 0.335
Ti 0.993 0.476 0.077
Ti 0.484 0.628 0.945
Ti 0.231 0.720 0.604
Ti 0.882 0.836 0.267
Ti 0.124 0.090 0.706
Ti 0.098 0.340 0.454
Co 0.864 0.870 0.854
Sb 0.496 0.105 0.072
Au 0.598 0.171 0.557
F 0.201 0.536 0.587
F 0.037 0.669 0.175
F 0.148 0.871 0.382
F 0.026 0.915 0.188
F 0.722 0.507 0.981
F 0.797 0.392 0.401
F 0.844 0.188 0.130
F 0.148 0.000 0.000
F 0.591 0.976 0.931
F 0.419 0.211 0.993
F 0.532 0.988 0.144
F 0.412 0.240 0.208
F 0.685 0.703 0.310
F 0.226 0.105 0.571
F 0.422 0.321 0.524
F 0.416 0.498 0.798
F 0.284 0.478 0.182
F 0.921 0.652 0.488
F 0.979 0.012 0.794
F 0.032 0.174 0.345
F 0.934 0.303 0.983
F 0.745 0.733 0.917
F 0.544 0.775 0.710
F 0.600 0.733 0.115
F 0.056 0.255 0.771
F 0.055 0.753 0.729
F 0.707 0.961 0.347
F 0.201 0.891 0.616
F 0.268 0.420 0.373
F 0.794 0.455 0.185
F 0.940 0.299 0.562
F 0.414 0.676 0.480
F 0.228 0.520 0.990
F 0.456 0.128 0.771
F 0.783 0.031 0.596
F 0.253 0.725 0.930
Yb has 7 F at 2.10–2.30 Å; Ti has 6 F at 1.71–2.11 Å; Co has 6 F at 2.04–2.10 Å; Sb has 6 F at 1.84–1.93 Å; Au has 4 F at 2.08–2.13 Å.
Volume 13.90 Å³/atom. Energy +4.7 meV/atom.
By those neighbours, no two Yb share an anion; the Ti polyhedra share corners with one another and form isolated groups and chains; no two Co share an anion; no two Sb share an anion; no two Au share an anion. All the bonds between cations and anions together form a three-dimensional network.

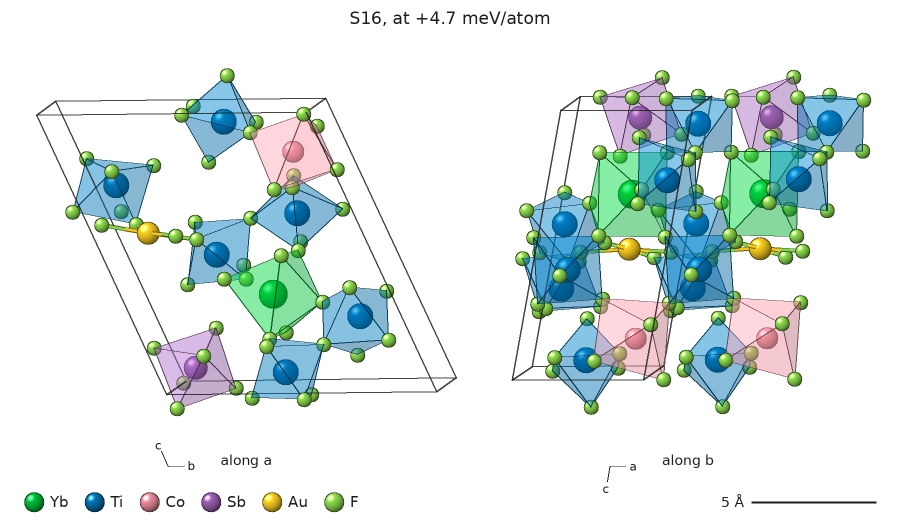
S16, at +4.7 meV/atom, seen along a (left) and along b (right), with its conventional cell outlined. Polyhedra are drawn round Yb, Ti, Co and Sb.

S17, with 46 atoms in the cell that was calculated:
P1; a 5.358, b 10.882, c 12.380, α 113.4, β 97.0, γ 98.4
Yb 0.707 0.809 0.310
Ti 0.082 0.591 0.062
Ti 0.469 0.314 0.940
Ti 0.441 0.884 0.599
Ti 0.347 0.429 0.261
Ti 0.615 0.612 0.696
Ti 0.336 0.115 0.454
Co 0.021 0.973 0.844
Sb 0.583 0.961 0.067
Au 0.990 0.389 0.553
F 0.424 0.052 0.585
F 0.112 0.499 0.166
F 0.171 0.491 0.375
F 0.151 0.266 0.179
F 0.237 0.456 0.963
F 0.506 0.981 0.366
F 0.366 0.960 0.931
F 0.781 0.945 0.198
F 0.580 0.778 0.982
F 0.288 0.931 0.126
F 0.869 0.999 0.997
F 0.630 0.148 0.152
F 0.568 0.616 0.309
F 0.380 0.464 0.565
F 0.138 0.220 0.554
F 0.426 0.296 0.792
F 0.934 0.709 0.183
F 0.691 0.866 0.500
F 0.852 0.774 0.790
F 0.250 0.167 0.344
F 0.056 0.673 0.968
F 0.188 0.176 0.911
F 0.197 0.791 0.467
F 0.501 0.388 0.111
F 0.733 0.507 0.757
F 0.717 0.978 0.733
F 0.598 0.390 0.339
F 0.495 0.722 0.607
F 0.045 0.971 0.401
F 0.401 0.707 0.152
F 0.634 0.248 0.528
F 0.211 0.918 0.701
F 0.751 0.477 0.986
F 0.347 0.641 0.764
F 0.849 0.563 0.582
F 0.696 0.214 0.937
Yb has 7 F at 2.12–2.42 Å; Ti has 6 F at 1.72–2.08 Å; Co has 6 F at 2.02–2.08 Å; Sb has 6 F at 1.84–1.92 Å; Au has 4 F at 2.06–2.17 Å.
Volume 13.96 Å³/atom. Energy +4.7 meV/atom.
By those neighbours, no two Yb share an anion; the Ti polyhedra share corners with one another and form isolated groups and chains; no two Co share an anion; no two Sb share an anion; no two Au share an anion. All the bonds between cations and anions together form a three-dimensional network.

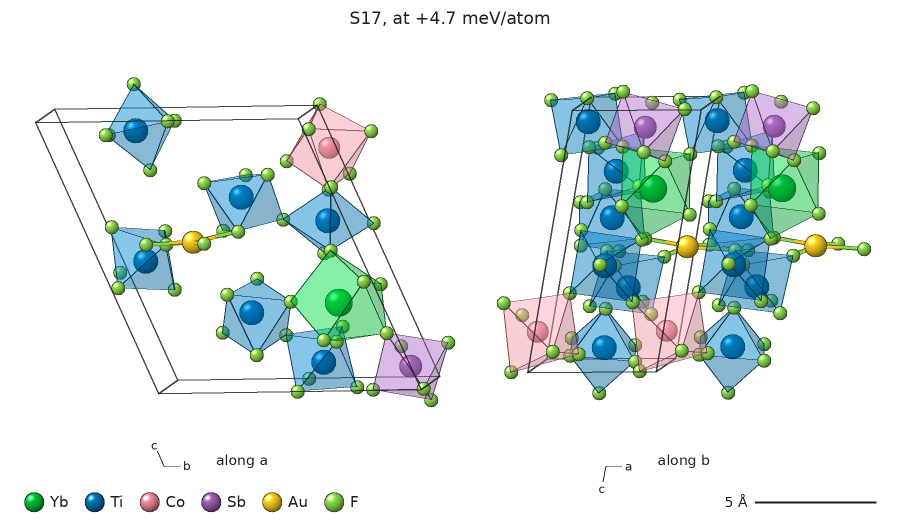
S17, at +4.7 meV/atom, seen along a (left) and along b (right), with its conventional cell outlined. Polyhedra are drawn round Yb, Ti, Co and Sb.

S18, with 46 atoms in the cell that was calculated:
P1; a 5.357, b 10.837, c 12.484, α 66.6, β 85.3, γ 89.0
Yb 0.395 0.483 0.331
Ti 0.957 0.506 0.082
Ti 0.498 0.347 0.962
Ti 0.857 0.315 0.587
Ti 0.172 0.162 0.270
Ti 0.801 0.938 0.696
Ti 0.860 0.681 0.444
Co 0.363 0.865 0.519
Sb 0.557 0.862 0.082
Au 0.161 0.099 0.860
F 0.861 0.497 0.575
F 0.961 0.314 0.183
F 0.934 0.123 0.383
F 0.060 0.076 0.192
F 0.190 0.449 0.988
F 0.136 0.726 0.504
F 0.243 0.938 0.019
F 0.855 0.785 0.140
F 0.546 0.768 0.987
F 0.382 0.715 0.203
F 0.714 0.012 0.962
F 0.515 0.956 0.177
F 0.339 0.290 0.318
F 0.608 0.959 0.573
F 0.579 0.613 0.402
F 0.514 0.465 0.818
F 0.714 0.517 0.196
F 0.174 0.361 0.494
F 0.031 0.962 0.795
F 0.855 0.839 0.334
F 0.999 0.670 0.984
F 0.293 0.228 0.936
F 0.573 0.284 0.674
F 0.424 0.248 0.130
F 0.747 0.767 0.770
F 0.044 0.268 0.719
F 0.369 0.022 0.364
F 0.891 0.141 0.598
F 0.062 0.599 0.364
F 0.200 0.520 0.174
F 0.634 0.730 0.542
F 0.698 0.367 0.447
F 0.683 0.470 0.009
F 0.553 0.000 0.764
F 0.090 0.914 0.606
F 0.776 0.264 0.956
Yb has 8 F at 2.19–2.39 Å; Ti has 6 F at 1.72–2.09 Å; Co has 5 F at 1.95–2.02 Å; Sb has 6 F at 1.85–1.94 Å; Au has 4 F at 2.11–2.13 Å.
Volume 14.41 Å³/atom. Energy +4.9 meV/atom.
By those neighbours, no two Yb share an anion; the Ti polyhedra share corners with one another and form isolated groups and chains; no two Co share an anion; no two Sb share an anion; no two Au share an anion. All the bonds between cations and anions together form a three-dimensional network.

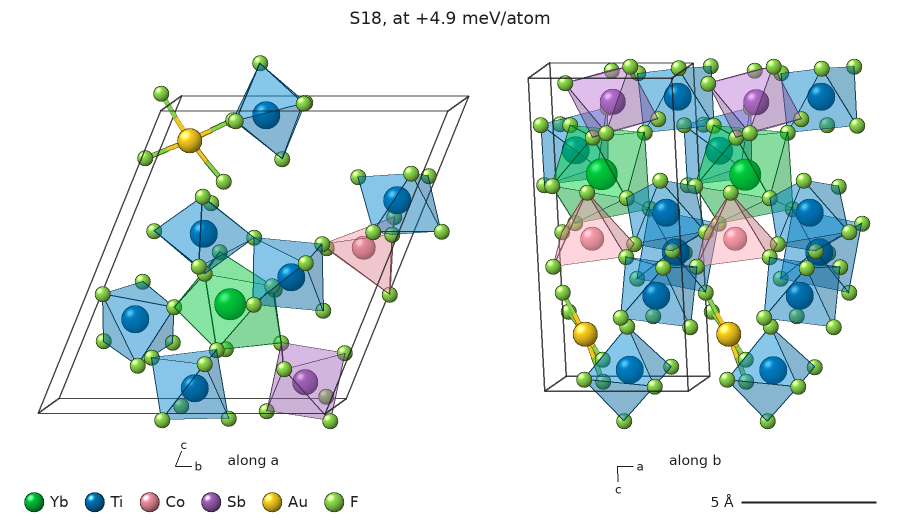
S18, at +4.9 meV/atom, seen along a (left) and along b (right), with its conventional cell outlined. Polyhedra are drawn round Yb, Ti, Co and Sb.

S19, with 46 atoms in the cell that was calculated:
P1; a 5.315, b 11.154, c 11.741, α 109.1, β 97.1, γ 96.9
Yb 0.691 0.298 0.599
Ti 0.071 0.034 0.421
Ti 0.799 0.958 0.622
Ti 0.310 0.582 0.672
Ti 0.276 0.392 0.875
Ti 0.885 0.628 0.058
Ti 0.428 0.444 0.341
Co 0.909 0.802 0.845
Sb 0.505 0.020 0.025
Au 0.956 0.691 0.377
F 0.337 0.579 0.519
F 0.122 0.040 0.599
F 0.609 0.465 0.964
F 0.633 0.709 0.099
F 0.751 0.949 0.443
F 0.539 0.345 0.442
F 0.263 0.858 0.942
F 0.757 0.163 0.094
F 0.509 0.984 0.169
F 0.223 0.101 0.050
F 0.760 0.909 0.986
F 0.494 0.028 0.868
F 0.408 0.310 0.733
F 0.140 0.752 0.132
F 0.379 0.586 0.306
F 0.486 0.873 0.589
F 0.398 0.129 0.472
F 0.589 0.491 0.664
F 0.873 0.650 0.907
F 0.506 0.355 0.204
F 0.012 0.032 0.274
F 0.914 0.949 0.770
F 0.063 0.683 0.707
F 0.238 0.261 0.920
F 0.712 0.120 0.660
F 0.555 0.730 0.746
F 0.128 0.500 0.000
F 0.311 0.550 0.823
F 0.107 0.375 0.327
F 0.160 0.870 0.376
F 0.775 0.541 0.420
F 0.057 0.434 0.604
F 0.933 0.186 0.485
F 0.950 0.353 0.777
F 0.897 0.569 0.192
F 0.931 0.804 0.556
Yb has 8 F at 2.17–2.34 Å; Ti has 5 or 6 F at 1.71–2.08 Å, not counting any longer bonds; Co has 6 F at 1.99–2.10 Å; Sb has 6 F at 1.84–1.96 Å; Au has 4 F at 2.06–2.16 Å.
Volume 13.98 Å³/atom. Energy +5.0 meV/atom.

S22, with 46 atoms in the cell that was calculated:
P1; a 5.420, b 11.374, c 11.835, α 61.7, β 82.3, γ 83.1
Yb 0.364 0.346 0.176
Ti 0.854 0.114 0.424
Ti 0.534 0.859 0.722
Ti 0.821 0.629 0.093
Ti 0.092 0.277 0.533
Ti 0.992 0.656 0.375
Ti 0.898 0.457 0.890
Co 0.960 0.984 0.860
Sb 0.385 0.083 0.034
Au 0.426 0.605 0.624
F 0.865 0.607 0.943
F 0.806 0.282 0.441
F 0.972 0.447 0.506
F 0.924 0.180 0.691
F 0.844 0.804 0.692
F 0.091 0.372 0.030
F 0.251 0.010 0.941
F 0.494 0.169 0.122
F 0.438 0.918 0.174
F 0.061 0.108 0.097
F 0.716 0.051 0.970
F 0.389 0.248 0.887
F 0.264 0.345 0.367
F 0.661 0.656 0.459
F 0.725 0.559 0.743
F 0.414 0.844 0.595
F 0.598 0.181 0.318
F 0.140 0.527 0.132
F 0.287 0.609 0.325
F 0.914 0.320 0.862
F 0.936 0.963 0.424
F 0.231 0.953 0.750
F 0.530 0.714 0.070
F 0.671 0.930 0.817
F 0.125 0.109 0.518
F 0.981 0.785 0.013
F 0.362 0.269 0.601
F 0.832 0.616 0.262
F 0.594 0.418 0.990
F 0.072 0.208 0.277
F 0.185 0.538 0.790
F 0.666 0.462 0.177
F 0.636 0.047 0.570
F 0.971 0.825 0.272
F 0.111 0.660 0.515
F 0.430 0.708 0.849
Yb has 8 F at 2.13–2.38 Å; Ti has 6 F at 1.72–2.14 Å; Co has 6 F at 1.95–2.18 Å; Sb has 6 F at 1.85–1.92 Å; Au has 4 F at 2.05–2.14 Å.
Volume 13.81 Å³/atom. Energy +5.4 meV/atom.
By those neighbours, no two Yb share an anion; the Ti polyhedra share corners and edges with one another and form isolated groups; no two Co share an anion; no two Sb share an anion; no two Au share an anion. All the bonds between cations and anions together form a three-dimensional network.

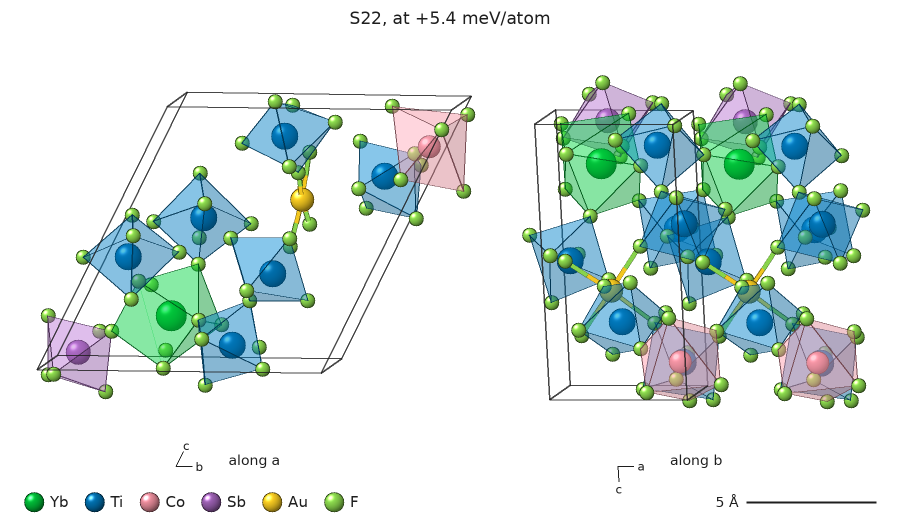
S22, at +5.4 meV/atom, seen along a (left) and along b (right), with its conventional cell outlined. Polyhedra are drawn round Yb, Ti, Co and Sb.

S24, with 46 atoms in the cell that was calculated:
P1; a 5.396, b 11.077, c 12.331, α 64.0, β 85.7, γ 85.9
Yb 0.186 0.519 0.666
Ti 0.660 0.492 0.913
Ti 0.102 0.615 0.053
Ti 0.701 0.709 0.399
Ti 0.945 0.837 0.733
Ti 0.843 0.074 0.290
Ti 0.730 0.337 0.542
Co 0.205 0.865 0.157
Sb 0.324 0.128 0.918
Au 0.269 0.179 0.435
F 0.702 0.532 0.413
F 0.709 0.680 0.825
F 0.737 0.890 0.617
F 0.801 0.913 0.821
F 0.947 0.500 0.996
F 0.997 0.395 0.590
F 0.043 0.019 0.000
F 0.630 0.203 0.861
F 0.256 0.209 0.021
F 0.159 0.283 0.801
F 0.486 0.975 0.044
F 0.331 0.051 0.812
F 0.113 0.702 0.685
F 0.622 0.106 0.403
F 0.452 0.322 0.464
F 0.132 0.484 0.199
F 0.396 0.490 0.823
F 0.955 0.647 0.509
F 0.083 0.989 0.228
F 0.740 0.172 0.647
F 0.683 0.322 0.006
F 0.810 0.682 0.072
F 0.445 0.765 0.295
F 0.147 0.728 0.883
F 0.943 0.238 0.217
F 0.931 0.748 0.271
F 0.178 0.954 0.656
F 0.732 0.876 0.394
F 0.506 0.401 0.630
F 0.859 0.478 0.786
F 0.937 0.299 0.432
F 0.464 0.658 0.529
F 0.434 0.533 0.016
F 0.604 0.081 0.200
F 0.089 0.034 0.413
F 0.269 0.736 0.085
Yb has 8 F at 2.15–2.41 Å; Ti has 6 F at 1.72–2.10 Å; Co has 6 F at 1.98–2.14 Å; Sb has 6 F at 1.84–1.93 Å; Au has 4 F at 2.05–2.14 Å.
Volume 14.35 Å³/atom. Energy +5.5 meV/atom.
By those neighbours, no two Yb share an anion; the Ti polyhedra share corners with one another and form isolated groups and chains; no two Co share an anion; no two Sb share an anion; no two Au share an anion. All the bonds between cations and anions together form a three-dimensional network.

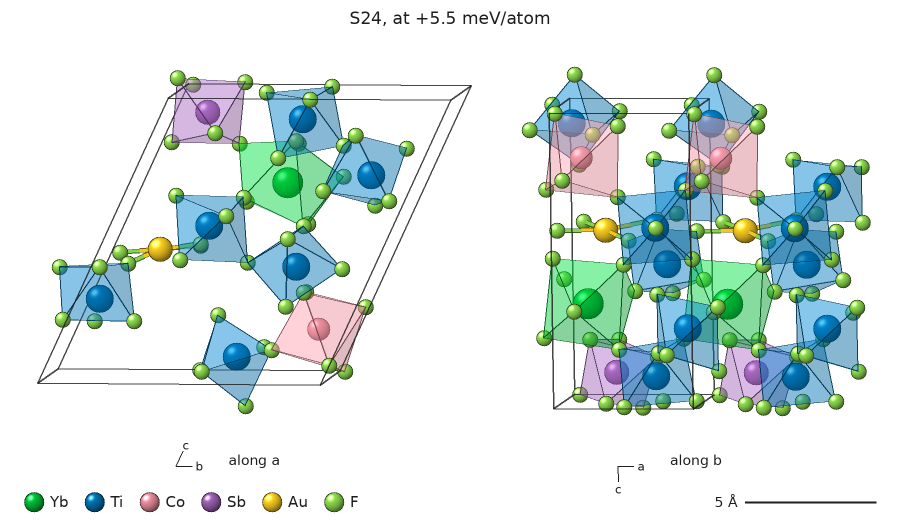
S24, at +5.5 meV/atom, seen along a (left) and along b (right), with its conventional cell outlined. Polyhedra are drawn round Yb, Ti, Co and Sb.

The lowest state's formation energy from the elements is -3.105 eV per atom. It lies at +24.5 meV/atom against the lowest mixture of the competing phases that were tried. At 0 K in this potential, YbTi6CoSbAuF36 is unstable against decomposition into CoSb2F12, TiCoF6, YbTiF7, TiF4, Au and CoAu2F8. In this potential, at 100, 200, 300 and 450 K YbTi6CoSbAuF36 is unstable, and would split into Au, CoAu2F8, CoSb2F12, TiCoF6, TiF4 and YbTiF7; at 600 K it is unstable, and would split into Au, CoAu2F8, CoSb2F12, TiCoF6, YbTiF7 and TiF4 gas; at 750 and 900 K it is unstable, and would split into Au, CoF2, YbAu2F9, YbF3, SbF5 gas and TiF4 gas.
